# Raman spectrum: Mn2NiHgO6, polymorph S2

The nominal charges in Mn2NiHgO6 are Mn +4, Ni +2, Hg +2 and O -2.

## The Raman tensors

A vibration scatters light if it changes the polarisability. The modes are from r²SCAN+rVV10 with a Hubbard U of 5.79 eV on Mn and 5.65 eV on Ni. Each allowed mode was frozen in, by 0.03 Å for the atom that moves most and in both senses, and ε∞ was calculated for both in HSE06, in our DFT code, on a mesh of 5×5×1 k-points. The slope of the polarisability is V/4π times that of ε∞, and was averaged over the symmetry. This took the place of third-order perturbation theory, which was used only without spin.

The log of the vibrations tells of the spins and the U.

Our DFT code returned these values of ε∞, as xx, yy, zz, yz, xz and xy, with the normal coordinate Q in Å √amu:

| cm⁻¹ | Symmetry | Q | At +Q | At −Q |
| --- | --- | --- | --- | --- |
| 47.7 | Eg | 0.9595 | 7.525983 7.527841 6.584102 0.016745 -0.003622 0.005357 | 7.541337 7.512534 6.584081 0.006320 0.003727 -0.005442 |
| 47.7 | Eg | 0.9595 | 7.528279 7.525544 6.584098 0.015167 0.005164 -0.007623 | 7.539141 7.514807 6.584107 0.007823 -0.005269 0.007708 |
| 59.1 | A1g | 0.8681 | 7.521039 7.507848 6.535868 0.011242 0.000000 0.000000 | 7.546822 7.533022 6.629974 0.011776 0.000000 0.000000 |
| 71.6 | Eg | 1.0878 | 7.532734 7.521542 6.584187 0.024367 0.006187 -0.001034 | 7.535688 7.518786 6.584521 -0.001462 -0.006025 0.000370 |
| 71.6 | Eg | 1.0878 | 7.534371 7.520041 6.584407 0.005428 0.012729 -0.001140 | 7.532967 7.521358 6.584301 0.017738 -0.012891 0.001805 |
| 128.7 | Eg | 0.9435 | 7.529669 7.524682 6.584352 0.020871 -0.013204 0.006002 | 7.538368 7.516189 6.584527 0.002108 0.013331 -0.006233 |
| 128.7 | Eg | 0.9165 | 7.539927 7.514651 6.584528 -0.001399 -0.009138 0.004295 | 7.527956 7.526382 6.584321 0.024470 0.009019 -0.004077 |
| 134.3 | Eg | 0.9725 | 7.536933 7.517575 6.584846 0.010869 -0.001449 0.006884 | 7.531151 7.523319 6.584759 0.012263 0.001553 -0.006792 |
| 134.3 | Eg | 0.9853 | 7.527024 7.527339 6.584691 0.013122 -0.000701 0.002901 | 7.540921 7.513794 6.584971 0.009804 0.000593 -0.002995 |
| 183.1 | A1g | 0.6410 | 7.567477 7.553780 6.603775 0.011608 0.000000 0.000000 | 7.501607 7.488276 6.567134 0.011450 0.000000 0.000000 |
| 206.4 | A1g | 0.7497 | 7.621197 7.606555 6.666305 0.012240 0.000000 0.000000 | 7.457001 7.444449 6.512104 0.010895 0.000000 0.000000 |
| 237.6 | Eg | 0.5484 | 7.540718 7.515702 6.584702 0.021809 -0.009221 -0.004757 | 7.529240 7.527126 6.584574 0.001126 0.008587 0.005145 |
| 237.6 | Eg | 0.5484 | 7.539842 7.516598 6.584704 0.020418 0.010720 0.005592 | 7.530006 7.526363 6.584579 0.002716 -0.010086 -0.005978 |
| 238.8 | Eg | 0.5450 | 7.537737 7.518426 6.584864 0.024755 0.001196 0.000363 | 7.531381 7.524689 6.584581 -0.001053 -0.001324 -0.000266 |
| 238.8 | Eg | 0.5450 | 7.535358 7.520744 6.584731 0.012432 -0.012990 -0.003307 | 7.534736 7.521340 6.584704 0.009941 0.013118 0.003209 |
| 270.6 | Eg | 0.4652 | 7.543196 7.518971 6.587122 -0.002990 -0.021979 0.007773 | 7.532637 7.529677 6.587398 0.025203 0.019833 -0.007628 |
| 270.6 | Eg | 0.4990 | 7.546883 7.516633 6.587581 -0.010231 0.016472 -0.005696 | 7.530192 7.533510 6.587969 0.034273 -0.014003 0.005529 |
| 271.4 | Eg | 0.4801 | 7.520809 7.542551 6.587926 0.002904 -0.000172 -0.000617 | 7.556058 7.507053 6.587573 0.017830 0.000336 0.000611 |
| 271.4 | Eg | 0.4333 | 7.536878 7.524545 6.587053 0.012249 0.006508 0.015897 | 7.537978 7.523420 6.587037 0.012718 -0.006641 -0.015892 |
| 277.5 | A1g | 0.6464 | 7.478935 7.465442 6.587572 0.011579 0.000000 0.000000 | 7.601353 7.587774 6.588124 0.011495 0.000000 0.000000 |
| 333.0 | Eg | 0.3763 | 7.548742 7.512451 6.588250 0.009564 0.000079 -0.000955 | 7.525689 7.535631 6.588366 0.012796 -0.000198 0.000896 |
| 333.0 | Eg | 0.3601 | 7.536369 7.524296 6.587978 0.011992 0.001701 -0.010955 | 7.538139 7.522499 6.587939 0.011743 -0.001592 0.011009 |
| 340.6 | Eg | 0.3823 | 7.538938 7.523082 6.588815 0.023774 0.010039 0.000852 | 7.536618 7.525264 6.588575 -0.000585 -0.010639 -0.001263 |
| 340.6 | Eg | 0.3739 | 7.538484 7.523145 6.588590 0.021586 -0.011646 -0.001025 | 7.536544 7.524938 6.588369 0.001407 0.012220 0.001418 |
| 344.6 | A1g | 0.4898 | 7.595413 7.581465 6.650298 0.011900 0.000000 0.000000 | 7.487887 7.474738 6.530039 0.011203 0.000000 0.000000 |
| 370.2 | Eg | 0.6981 | 7.642729 7.452482 6.597999 -0.003372 -0.000199 0.001931 | 7.468207 7.626890 6.598068 0.022322 0.000392 -0.002030 |
| 370.2 | Eg | 0.6981 | 7.551297 7.543795 6.598002 0.014035 -0.013091 0.087158 | 7.555282 7.539847 6.597987 0.013451 0.012897 -0.087061 |
| 372.6 | Eg | 0.6796 | 7.519262 7.573787 6.598626 0.080610 0.087685 -0.042225 | 7.588756 7.504818 6.598040 -0.058763 -0.093041 0.046337 |
| 372.6 | Eg | 0.6796 | 7.508314 7.585038 6.598866 0.102211 -0.067370 0.032270 | 7.597571 7.495672 6.597791 -0.077589 0.072721 -0.036380 |
| 377.8 | A1g | 0.4470 | 7.540211 7.526578 6.541353 0.011607 0.000000 0.000000 | 7.539960 7.526536 6.636804 0.011464 0.000000 0.000000 |
| 457.9 | Eg | 0.3743 | 7.578306 7.483459 6.585619 -0.035426 0.016970 -0.013925 | 7.497767 7.564285 6.586071 0.059081 -0.016500 0.014437 |
| 457.9 | Eg | 0.3694 | 7.551326 7.510316 6.585728 -0.005228 -0.047018 0.039400 | 7.523292 7.538507 6.585897 0.027702 0.046560 -0.039900 |
| 459.3 | Eg | 0.3689 | 7.521631 7.539164 6.584979 -0.027284 -0.011108 -0.004053 | 7.551749 7.509239 6.585561 0.049870 0.011397 0.004701 |
| 459.3 | Eg | 0.3705 | 7.533352 7.527506 6.585157 0.000560 0.038910 0.014866 | 7.542147 7.518851 6.585365 0.022985 -0.039203 -0.015518 |
| 482.3 | A1g | 0.4553 | 7.682720 7.668017 6.683718 0.012287 0.000000 0.000000 | 7.455698 7.442982 6.519586 0.011003 0.000000 0.000000 |
| 495.8 | Eg | 0.4169 | 7.514459 7.526575 6.582885 0.035544 0.000804 -0.000104 | 7.533670 7.507075 6.582903 -0.013984 -0.000712 0.000489 |
| 495.8 | Eg | 0.4494 | 7.530165 7.508802 6.582805 0.011526 0.026565 -0.010594 | 7.529505 7.509417 6.582807 0.013163 -0.026672 0.010146 |
| 507.1 | Eg | 0.3982 | 7.535936 7.507749 6.582913 -0.016356 0.013915 -0.000996 | 7.524141 7.519511 6.582832 0.039436 -0.013804 0.004873 |
| 507.1 | Eg | 0.4181 | 7.523393 7.519275 6.582717 0.026044 0.029152 -0.008332 | 7.529554 7.513111 6.582764 -0.003099 -0.029278 0.004059 |
| 520.7 | Eg | 0.3920 | 7.524902 7.538573 6.586753 0.000249 0.000140 0.000124 | 7.549929 7.513330 6.586497 0.023210 -0.000130 -0.000173 |
| 520.7 | Eg | 0.4066 | 7.539783 7.524339 6.586821 0.011169 -0.011845 -0.012980 | 7.540092 7.524029 6.586825 0.011451 0.011835 0.013033 |
| 536.5 | Eg | 0.4402 | 7.541752 7.532742 6.592092 0.008081 0.026539 0.010771 | 7.542681 7.531756 6.592065 0.010439 -0.026118 -0.010444 |
| 536.5 | Eg | 0.4390 | 7.535041 7.539030 6.591787 -0.012170 -0.001396 -0.000641 | 7.556486 7.518202 6.592369 0.039872 0.000976 0.000315 |
| 540.1 | A1g | 0.4697 | 7.662641 7.648419 6.633627 0.012103 0.000000 0.000000 | 7.404499 7.391687 6.527907 0.010944 0.000000 0.000000 |
| 582.5 | Eg | 0.3987 | 7.510245 7.542344 6.586219 -0.033115 0.002049 0.000955 | 7.555139 7.497566 6.586587 0.057611 -0.001927 -0.001024 |
| 582.5 | Eg | 0.3646 | 7.534373 7.518392 6.586013 0.012754 0.041501 0.020723 | 7.532585 7.520191 6.585989 0.009127 -0.041603 -0.020666 |
| 583.1 | A1g | 0.5265 | 7.272142 7.260650 6.360751 0.010087 0.000000 0.000000 | 7.891772 7.875192 6.890766 0.013666 0.000000 0.000000 |
| 597.8 | Eg | 0.4463 | 7.519776 7.533555 6.587083 0.055283 -0.053196 0.015559 | 7.547189 7.505813 6.586416 -0.031828 0.051152 -0.017001 |
| 597.8 | Eg | 0.4557 | 7.549884 7.503107 6.586494 -0.041537 -0.043727 0.014727 | 7.516559 7.536765 6.587251 0.064263 0.045858 -0.013223 |
| 633.5 | A1g | 0.5910 | 7.472300 7.460435 6.469253 0.010334 0.000000 0.000000 | 7.714538 7.697826 6.801321 0.013799 0.000000 0.000000 |

The mean of a mode's two senses misses the relaxed cell's ε∞ by up to 0.055, mostly because these runs sample the k-points differently. What the two senses share cancels in their difference.

So the Raman tensors, in Å²/√amu, are as follows, with one for each partner of a degenerate mode.

| cm⁻¹ | Symmetry | xx | yy | zz | yz | xz | xy |
| --- | --- | --- | --- | --- | --- | --- | --- |
| 47.7 | Eg | -0.278 | 0.278 | 0.000 | 0.189 | -0.133 | 0.196 |
| 47.7 | Eg | -0.196 | 0.196 | 0.000 | 0.133 | 0.189 | -0.278 |
| 59.1 | A1g | -0.510 | -0.510 | -1.885 | 0.000 | 0.000 | 0.000 |
| 71.6 | Eg | -0.046 | 0.046 | 0.000 | 0.411 | 0.196 | -0.022 |
| 71.6 | Eg | 0.022 | -0.022 | 0.000 | -0.196 | 0.411 | -0.046 |
| 128.7 | Eg | -0.159 | 0.159 | 0.000 | 0.345 | -0.490 | 0.225 |
| 128.7 | Eg | 0.225 | -0.225 | 0.000 | -0.490 | -0.345 | 0.159 |
| 134.3 | Eg | 0.104 | -0.104 | 0.000 | -0.024 | -0.056 | 0.243 |
| 134.3 | Eg | -0.243 | 0.243 | 0.000 | 0.056 | -0.024 | 0.104 |
| 183.1 | A1g | 1.782 | 1.782 | 0.994 | 0.000 | 0.000 | 0.000 |
| 206.4 | A1g | 3.785 | 3.785 | 3.577 | 0.000 | 0.000 | 0.000 |
| 237.6 | Eg | 0.365 | -0.365 | 0.000 | 0.658 | -0.563 | -0.312 |
| 237.6 | Eg | 0.312 | -0.312 | 0.000 | 0.563 | 0.658 | 0.365 |
| 238.8 | Eg | 0.205 | -0.205 | 0.000 | 0.828 | 0.080 | 0.020 |
| 238.8 | Eg | 0.020 | -0.020 | 0.000 | 0.080 | -0.828 | -0.205 |
| 270.6 | Eg | 0.394 | -0.394 | 0.000 | -1.058 | -1.557 | 0.580 |
| 270.6 | Eg | 0.580 | -0.580 | 0.000 | -1.557 | 1.058 | -0.394 |
| 271.4 | Eg | -1.279 | 1.279 | 0.000 | -0.534 | -0.019 | -0.045 |
| 271.4 | Eg | -0.045 | 0.045 | 0.000 | -0.019 | 0.534 | 1.279 |
| 277.5 | A1g | -3.293 | -3.293 | -0.015 | 0.000 | 0.000 | 0.000 |
| 333.0 | Eg | 1.065 | -1.065 | 0.000 | -0.154 | 0.012 | -0.086 |
| 333.0 | Eg | -0.086 | 0.086 | 0.000 | 0.012 | 0.154 | -1.065 |
| 340.6 | Eg | 0.108 | -0.108 | 0.000 | 1.109 | 0.940 | 0.092 |
| 340.6 | Eg | 0.092 | -0.092 | 0.000 | 0.940 | -1.109 | -0.108 |
| 344.6 | A1g | 3.804 | 3.804 | 4.270 | 0.000 | 0.000 | 0.000 |
| 370.2 | Eg | 4.344 | -4.344 | 0.000 | -0.644 | -0.015 | 0.099 |
| 370.2 | Eg | -0.099 | 0.099 | 0.000 | 0.015 | -0.644 | 4.344 |
| 372.6 | Eg | -1.764 | 1.764 | 0.000 | 3.576 | 4.613 | -2.276 |
| 372.6 | Eg | -2.276 | 2.276 | 0.000 | 4.613 | -3.576 | 1.764 |
| 377.8 | A1g | 0.006 | 0.006 | -3.714 | 0.000 | 0.000 | 0.000 |
| 457.9 | Eg | 3.741 | -3.741 | 0.000 | -4.398 | 1.553 | -1.321 |
| 457.9 | Eg | 1.321 | -1.321 | 0.000 | -1.553 | -4.398 | 3.741 |
| 459.3 | Eg | -1.421 | 1.421 | 0.000 | -3.652 | -1.057 | -0.411 |
| 459.3 | Eg | -0.411 | 0.411 | 0.000 | -1.057 | 3.652 | 1.421 |
| 482.3 | A1g | 8.635 | 8.635 | 6.270 | 0.000 | 0.000 | 0.000 |
| 495.8 | Eg | -0.805 | 0.805 | 0.000 | 2.063 | 0.063 | -0.025 |
| 495.8 | Eg | 0.025 | -0.025 | 0.000 | -0.063 | 2.063 | -0.805 |
| 507.1 | Eg | 0.515 | -0.515 | 0.000 | -2.434 | 1.211 | -0.256 |
| 507.1 | Eg | -0.256 | 0.256 | 0.000 | 1.211 | 2.434 | -0.515 |
| 520.7 | Eg | -1.114 | 1.114 | 0.000 | -1.016 | 0.012 | 0.013 |
| 520.7 | Eg | -0.013 | 0.013 | 0.000 | -0.012 | -1.016 | -1.114 |
| 536.5 | Eg | -0.038 | 0.038 | 0.000 | -0.094 | 2.071 | 0.838 |
| 536.5 | Eg | -0.838 | 0.838 | 0.000 | -2.071 | -0.094 | -0.038 |
| 540.1 | A1g | 9.533 | 9.533 | 3.915 | 0.000 | 0.000 | 0.000 |
| 582.5 | Eg | -1.965 | 1.965 | 0.000 | -3.960 | 0.173 | 0.086 |
| 582.5 | Eg | 0.086 | -0.086 | 0.000 | 0.173 | 3.960 | 1.965 |
| 583.1 | A1g | -20.386 | -20.386 | -17.509 | 0.000 | 0.000 | 0.000 |
| 597.8 | Eg | -1.071 | 1.071 | 0.000 | 3.407 | -4.052 | 1.274 |
| 597.8 | Eg | 1.274 | -1.274 | 0.000 | -4.052 | -3.407 | 1.071 |
| 633.5 | A1g | -7.057 | -7.057 | -9.772 | 0.000 | 0.000 | 0.000 |

## The lines of a powder

A powder sees only a tensor's mean a and its anisotropy γ, summed in squares over any partners. The activity, here for each primitive cell, is 45a² + 7γ², and the depolarisation ratio is 3γ²/(45a² + 4γ²), which is 0.75 unless the mode keeps the whole symmetry. For the strongest line, at 583 cm⁻¹ (A1g), a² = 377.4054 and γ² = 8.2739 Å⁴/amu, so 45a² + 7γ² = 17041.16. A line's area is the activity times (ν₀ − ν)⁴ (n + 1)/ν, where ν₀ is the laser's 18,797 cm⁻¹ and n is the mode's occupation, here 0.065 at 300 K. As the share of the light that is sent straight back, this line's is 4576 × 10⁻⁹ per cm and steradian.

| cm⁻¹ | Symmetry | a² | γ² | Activity (Å⁴/amu) | Depolarisation | Area (strongest = 100) | Kinetic energy and motion |
| --- | --- | --- | --- | --- | --- | --- | --- |
| 47.7 | Eg | 0 | 1.01 | 7.10 | 0.75 | 2.6 | Hg 78% |
| 59.1 | A1g | 0.938 | 1.89 | 55.5 | 0.11 | 13.7 | Hg 96% |
| 71.6 | Eg | 0 | 1.26 | 8.83 | 0.75 | 1.5 | Hg 61%, Mn 21%, O 16% |
| 128.7 | Eg | 0 | 2.61 | 18.3 | 0.75 | 1.1 | Mn 41%, Hg 27%, O 26% |
| 134.3 | Eg | 0 | 0.442 | 3.09 | 0.75 | 0.2 | Mn 40%, Hg 29%, O 25% |
| 183.1 | A1g | 2.31 | 0.621 | 108 | 0.02 | 3.5 | Ni 51%, O 24%, Mn 23% |
| 206.4 | A1g | 13.8 | 0.0431 | 622 | 0.00 | 16.7 | Mn 38%, Ni 35%, O 25% |
| 237.6 | Eg | 0 | 5.88 | 41.2 | 0.75 | 0.9 | Ni 70%, O 27% |
| 238.8 | Eg | 0 | 4.41 | 30.9 | 0.75 | 0.7 | Ni 71%, O 25% |
| 270.6 | Eg | 0 | 24.2 | 170 | 0.75 | 3.0 | O 69%, Ni 19% |
| 271.4 | Eg | 0 | 11.5 | 80.8 | 0.75 | 1.4 | O 70%, Ni 19% |
| 277.5 | A1g | 4.84 | 10.7 | 293 | 0.12 | 4.9 | Mn 80% |
| 333.0 | Eg | 0 | 6.99 | 48.9 | 0.75 | 0.6 | O 96% |
| 340.6 | Eg | 0 | 12.8 | 89.6 | 0.75 | 1.1 | O 92% |
| 344.6 | A1g | 15.7 | 0.217 | 707 | 0.00 | 8.6 | O 80%, Mn 18% |
| 370.2 | Eg | 0 | 116 | 810 | 0.75 | 8.9 | Mn 76%, O 22% |
| 372.6 | Eg | 0 | 254 | 1779 | 0.75 | 19.3 | Mn 76%, O 22% |
| 377.8 | A1g | 1.52 | 13.8 | 165 | 0.34 | 1.8 | O 96%; stretches Ni–O |
| 457.9 | Eg | 0 | 225 | 1575 | 0.75 | 12.8 | O 92%; stretches Mn–O |
| 459.3 | Eg | 0 | 99.8 | 699 | 0.75 | 5.6 | O 91%; stretches Mn–O |
| 482.3 | A1g | 61.6 | 5.59 | 2810 | 0.01 | 21.2 | O 99%; stretches Mn–O |
| 495.8 | Eg | 0 | 29.5 | 206 | 0.75 | 1.5 | O 73%, Mn 26%; stretches Mn–O |
| 507.1 | Eg | 0 | 46.3 | 324 | 0.75 | 2.3 | O 76%, Mn 24%; stretches Mn–O |
| 520.7 | Eg | 0 | 13.6 | 95.5 | 0.75 | 0.7 | O 90%; stretches Mn–O |
| 536.5 | Eg | 0 | 30.0 | 210 | 0.75 | 1.4 | O 94%; stretches Mn–O and Ni–O |
| 540.1 | A1g | 58.7 | 31.6 | 2861 | 0.03 | 18.6 | O 92%; stretches Mn–O |
| 582.5 | Eg | 0 | 118 | 823 | 0.75 | 4.8 | O 93%; stretches Mn–O and Ni–O |
| 583.1 | A1g | 377 | 8.27 | 17041 | 0.00 | 100.0 | O 98%; stretches Mn–O and Ni–O |
| 597.8 | Eg | 0 | 185 | 1294 | 0.75 | 7.3 | O 92%; stretches Mn–O |
| 633.5 | A1g | 63.4 | 7.37 | 2904 | 0.01 | 15.3 | O 72%, Mn 28%; stretches Mn–O |

The Raman tensors are static ones, which hold for a laser well below the crystal's electronic transitions. On its k-mesh, r²SCAN+rVV10+U gives a gap of 1.02 eV and a smallest direct gap of 1.07 eV. The HSE06 run for the field gives a gap of 2.36 eV on its own mesh. The laser's 2.33 eV lies within the range of these gaps, so the light may be absorbed, and the scattering may be resonant or nearly so.

These gaps are only a guide to where absorption starts, since semilocal functionals tend to make gaps too small, a k-mesh can miss the band edges, and excitons are left out. The modes' frequencies and symmetries don't depend on the laser, but the strengths are those of scattering far from resonance, and a spectrum measured with this laser may have different ones.

A band gap doesn't give the energies of any transitions within the d shell of Mn and the d shell of Ni, which can lie below it. One near the laser's energy could change the lines' strengths.

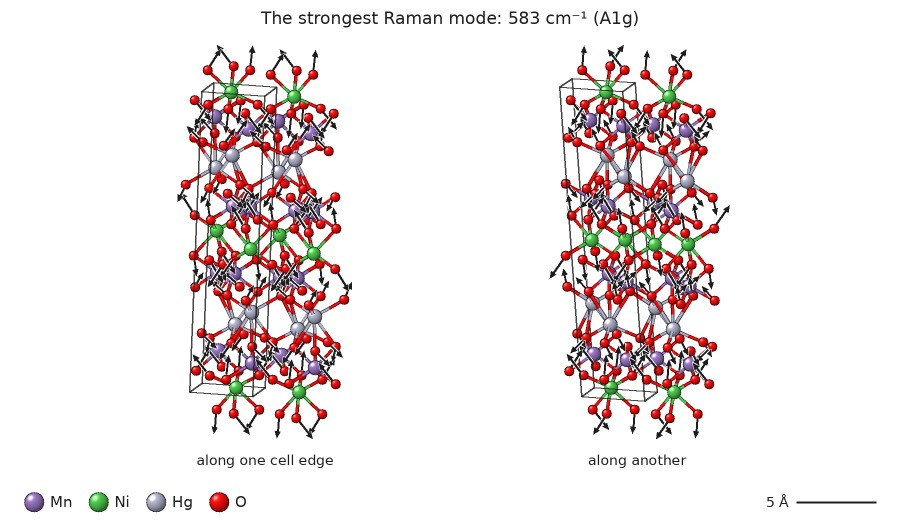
The strongest Raman mode of polymorph S2 of Mn2NiHgO6, at 583 cm⁻¹ (A1g). Its kinetic energy and motion: O 98%; stretches Mn–O and Ni–O. The arrows give the atoms' displacements, much enlarged and seen along two edges of the cell. Those under 15% of the largest are left out.

With each line a Lorentzian of 6 cm⁻¹, an assumed width, the spectrum's peaks are as follows, in % of the tallest.

| cm⁻¹ | Height |
| --- | --- |
| 48 | 3.4 |
| 59 | 13.3 |
| 71 | 2.2 |
| 129 | 1.2 |
| 183 | 3.7 |
| 206 | 16.0 |
| 238 | 1.7 |
| 271 | 5.0 |
| 277 | 5.5 |
| 344 | 9.0 |
| 372 | 24.5 |
| 458 | 17.3 |
| 482 | 20.7 |
| 495 | 2.9 |
| 507 | 3.0 |
| 521 | 1.6 |
| 540 | 18.9 |
| 583 | 100.0 |
| 598 | 11.2 |
| 634 | 15.0 |

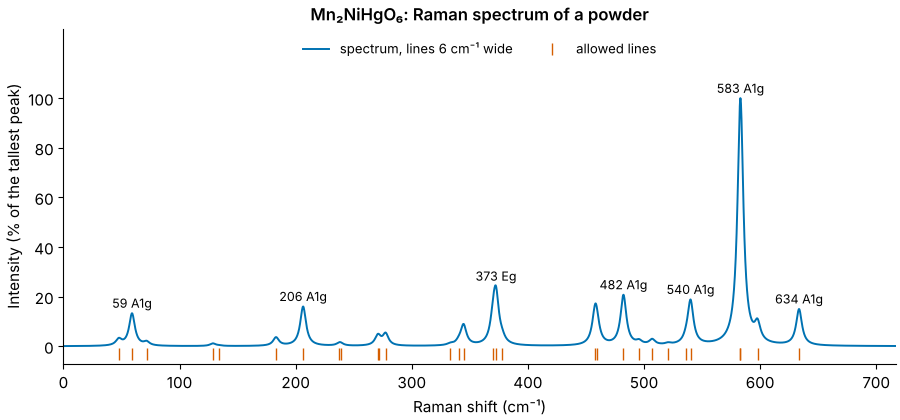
The Stokes Raman spectrum of a powder of polymorph S2 of Mn2NiHgO6, for a laser at 532 nm and 300 K, with resonance left out, with an assumed width of 6 cm⁻¹. The ticks mark every real line that symmetry allows.

## Error bars

Strong modes were repeated from a mesh of 7×7×2, which returned:

| cm⁻¹ | Symmetry | Q | At +Q | At −Q |
| --- | --- | --- | --- | --- |
| 583.1 | A1g | 0.5265 | 7.278211 7.277699 6.388626 0.000288 0.000000 0.000000 | 7.901716 7.900807 6.930870 0.000452 0.000000 0.000000 |
| 372.6 | Eg | 0.6796 | 7.526862 7.594359 6.631058 0.070219 0.088371 -0.042573 | 7.596535 7.525548 6.631385 -0.070902 -0.093772 0.046723 |

For the mode at 583 cm⁻¹ (A1g), the tensor above, which is averaged over the symmetry, has a summed square of 1138 Å⁴/amu. Times (8πQ/V)², with V = 437.11 Å³, that is 1.043 for the change in ε∞. The repeat gives 1.071, which differs by 3%, rounded up. For the mode at 373 cm⁻¹ (Eg), the tensor above, which is averaged over the symmetry, has a summed square of 84.73 Å⁴/amu. Times (8πQ/V)², with V = 437.11 Å³, that is 0.1294 for the change in ε∞. The repeat gives 0.1317, which differs by 2%, rounded up. The areas are uncertain by about as much.

The error bars are numerical, and rounded up. They leave out the functional's own error, which is usually the larger, and all effects of temperature.

```
Our DFT code, HSE06 with spin, ε∞ of a frozen mode: 40 atoms (R-3c at rest), 5×5×1 k-points, 500 eV, 6.8 min (median of 100 runs) on one NVIDIA H100 GPU
Our DFT code, HSE06 with spin, ε∞ of a frozen mode, from a finer mesh: 40 atoms (R-3c at rest), 7×7×2 k-points, 500 eV, 108.6 min (median of 4 runs) on one NVIDIA H100 GPU
```

## Limits

The polarisability is the static one. Widths are assumed, and overtones and longitudinal lines are left out.
